# Carrier masses and polarons: Al2ZnW3O13, polymorph F2

The bands are VASP's, in r²SCAN, with a Hubbard U where the polymorph has one.

The nominal charges in Al2ZnW3O13 are Al +3, Zn +2, W +6 and O -2.

## Carrier masses and polarons of Al2ZnW3O13 (F2)

The values are those of state F2-1, which stands for the polymorph.

### The bands

The cell, in Å, is the one relaxed in r²SCAN+rVV10, with 38 atoms. Tensors below are in its Cartesian frame, directions in square brackets are the nearest short multiples of its vectors, within 8°, and k-points are fractions of its reciprocal vectors.

```
    7.2772    -0.0052    -0.0030
    3.5904     6.4553    -0.0008
    1.4222     0.8243     9.2155
```

The density was found in r²SCAN without spin–orbit coupling, in VASP, with plane waves to 500 eV on a 4×4×3 mesh. rVV10, which serves the forces, is left out.

VASP printed these iterations, with the energy, its change and the residuals:

```
       N       E                     dE             d eps       ncg     rms          rms(c)
DAV:   1    -0.616250855016E+03   -0.61625E+03   -0.93345E+00 14504   0.314E+01    0.879E+01
DAV:   2    -0.616110987170E+03    0.13987E+00   -0.92734E-01 15608   0.234E+01    0.557E+01
DAV:   3    -0.616166240190E+03   -0.55253E-01   -0.20331E-01 15376   0.539E+00    0.202E+00
DAV:   4    -0.616109487723E+03    0.56752E-01   -0.83411E-02 16024   0.368E+00    0.480E-01
DAV:   5    -0.616112836419E+03   -0.33487E-02   -0.19216E-02 13152   0.553E-01    0.101E+00
DAV:   6    -0.616113019124E+03   -0.18270E-03   -0.14207E-03 15528   0.248E-01    0.504E-01
DAV:   7    -0.616113325435E+03   -0.30631E-03   -0.38706E-04  9904   0.260E-01    0.936E-01
DAV:   8    -0.616113201164E+03    0.12427E-03   -0.13107E-04  6608   0.166E-01    0.160E-01
DAV:   9    -0.616113222342E+03   -0.21178E-04   -0.54533E-05  6128   0.124E-01    0.309E-02
DAV:  10    -0.616113223061E+03   -0.71916E-06   -0.36782E-05  6136   0.122E-01
   1 F= -.61611322E+03 E0= -.61611322E+03  d E =-.712774E-17
```

Transport needs the bands' slopes within a few kT of each edge, which a uniform mesh smooths over where a valley is narrow. So the levels were found on a 6×6×6 mesh. No band bends sharply enough near an edge to need a finer spacing there. The mesh has 112 distinct k-points. 18 valence and 14 conduction bands come within 1.2 eV of the edges, and BoltzTraP2 fitted each by a Fourier series that reaches 102 Å in real space. The density, the levels and the fit took 2528 s on 16 CPUs (Intel Xeon @ 2.80GHz).

These are the levels in eV that VASP returned at those k-points, beginning with the nearest to either edge. V1 is the highest valence level and C1 the lowest conduction level.

| k | V3 | V2 | V1 | C1 | C2 | C3 |
| --- | --- | --- | --- | --- | --- | --- |
| (0, 0.5, 0.5) | 3.5218 | 3.6053 | 3.7364 | 7.2004 | 7.3365 | 7.4071 |
| (0.333, −0.333, 0.333) | 3.5188 | 3.5726 | 3.7016 | 7.1742 | 7.3276 | 7.4607 |
| (0, 0.333, 0.333) | 3.5037 | 3.5715 | 3.7335 | 7.2346 | 7.3330 | 7.4244 |
| (0, 0.333, 0.167) | 3.5294 | 3.5702 | 3.7323 | 7.2307 | 7.3437 | 7.4176 |
| (0.333, −0.333, 0.167) | 3.4906 | 3.5786 | 3.7092 | 7.1781 | 7.3157 | 7.4541 |
| (0, 0.5, 0.333) | 3.5290 | 3.5950 | 3.7302 | 7.2054 | 7.3392 | 7.4084 |
| (0.333, −0.333, 0.5) | 3.5124 | 3.5639 | 3.6947 | 7.1787 | 7.3418 | 7.4476 |
| (0.167, −0.333, 0) | 3.5215 | 3.5756 | 3.7272 | 7.2092 | 7.3240 | 7.4179 |
| (0.167, −0.333, −0.167) | 3.5034 | 3.5566 | 3.7266 | 7.2139 | 7.3413 | 7.4059 |
| (0.167, −0.167, 0) | 3.4792 | 3.5933 | 3.7261 | 7.2395 | 7.3229 | 7.4192 |
| (0.333, −0.167, 0) | 3.4709 | 3.5778 | 3.7261 | 7.2151 | 7.3163 | 7.4069 |
| (0.333, 0.5, 0.333) | 3.5150 | 3.5561 | 3.7023 | 7.1828 | 7.3474 | 7.4809 |
| (0.333, −0.167, 0.167) | 3.4742 | 3.5884 | 3.7251 | 7.2066 | 7.3190 | 7.4321 |
| (0.5, 0, 0) | 3.4612 | 3.5749 | 3.7242 | 7.2283 | 7.3161 | 7.4403 |
| (0.333, 0.5, 0.5) | 3.5089 | 3.5307 | 3.6995 | 7.1846 | 7.3552 | 7.4774 |
| (0, 0.333, 0.5) | 3.4920 | 3.5770 | 3.7236 | 7.2259 | 7.3401 | 7.4232 |
| (0.333, 0.5, 0.167) | 3.4998 | 3.5735 | 3.6934 | 7.1849 | 7.3438 | 7.4761 |
| (0.333, −0.333, 0) | 3.4694 | 3.5744 | 3.7088 | 7.1859 | 7.3193 | 7.4335 |
| (0.167, 0.333, 0.333) | 3.4830 | 3.5704 | 3.7217 | 7.2263 | 7.3343 | 7.4789 |
| (0.167, −0.333, −0.333) | 3.4993 | 3.5621 | 3.7205 | 7.2112 | 7.3448 | 7.4106 |
| (0, 0.333, 0) | 3.5394 | 3.5795 | 3.7204 | 7.2209 | 7.3605 | 7.4101 |
| (0.333, −0.333, −0.333) | 3.4883 | 3.5506 | 3.6933 | 7.1880 | 7.3416 | 7.4304 |
| (0.167, −0.167, 0.167) | 3.4983 | 3.6092 | 3.7201 | 7.2353 | 7.3309 | 7.4248 |
| (0.333, 0.5, 0) | 3.4684 | 3.5734 | 3.6824 | 7.1887 | 7.3471 | 7.4702 |
| (0.167, −0.333, 0.167) | 3.5364 | 3.5948 | 3.7192 | 7.2033 | 7.3120 | 7.4289 |
| (0.333, 0.5, −0.333) | 3.4863 | 3.5271 | 3.6866 | 7.1897 | 7.3554 | 7.4717 |
| (0, 0.167, 0.167) | 3.4923 | 3.5479 | 3.7186 | 7.2511 | 7.3438 | 7.4340 |
| (0.167, 0.5, 0.5) | 3.5203 | 3.5863 | 3.7184 | 7.1902 | 7.3221 | 7.4553 |
| (0.167, −0.167, −0.167) | 3.4653 | 3.5537 | 3.7182 | 7.2487 | 7.3296 | 7.4119 |
| (0, 0.5, 0.167) | 3.5513 | 3.5786 | 3.7175 | 7.2115 | 7.3533 | 7.4088 |
| (0.167, 0.5, 0.333) | 3.5425 | 3.5901 | 3.7173 | 7.1916 | 7.3123 | 7.4630 |
| (0.333, −0.333, −0.167) | 3.4677 | 3.5595 | 3.6998 | 7.1914 | 7.3314 | 7.4223 |
| (0.167, 0.333, 0.167) | 3.5025 | 3.5785 | 3.7168 | 7.2146 | 7.3499 | 7.4606 |
| (0.333, 0.5, −0.167) | 3.4645 | 3.5536 | 3.6781 | 7.1917 | 7.3507 | 7.4692 |
| (0, 0.167, 0) | 3.5147 | 3.5614 | 3.7164 | 7.2392 | 7.3491 | 7.4301 |
| (0.5, 0, 0.167) | 3.4675 | 3.5695 | 3.7157 | 7.2284 | 7.3278 | 7.4261 |
| (0.333, 0, 0) | 3.4648 | 3.5778 | 3.7153 | 7.2391 | 7.3382 | 7.4054 |
| (0.167, 0.5, −0.333) | 3.5046 | 3.5747 | 3.7079 | 7.1937 | 7.3389 | 7.4430 |
| (0.167, −0.333, 0.5) | 3.5031 | 3.5881 | 3.7146 | 7.2021 | 7.3349 | 7.4221 |
| (0.5, 0.167, 0) | 3.4395 | 3.5787 | 3.7145 | 7.2123 | 7.3255 | 7.4310 |
| (0, 0.167, 0.333) | 3.4503 | 3.5317 | 3.7143 | 7.2640 | 7.3561 | 7.4355 |
| (0.167, 0.5, 0.167) | 3.5525 | 3.5883 | 3.7068 | 7.1943 | 7.3206 | 7.4603 |
| (0.167, 0.5, 0) | 3.5332 | 3.5795 | 3.6993 | 7.1946 | 7.3438 | 7.4451 |
| (0.333, 0, 0.167) | 3.4840 | 3.5868 | 3.7135 | 7.2365 | 7.3489 | 7.4313 |
| (0.167, 0.5, −0.167) | 3.5104 | 3.5684 | 3.6988 | 7.1956 | 7.3528 | 7.4349 |
| (0.167, −0.333, 0.333) | 3.5235 | 3.6025 | 3.7127 | 7.1986 | 7.3192 | 7.4289 |
| (0.167, 0.333, 0.5) | 3.4815 | 3.5398 | 3.7114 | 7.2308 | 7.3371 | 7.4707 |
| (0.333, −0.167, 0.333) | 3.4802 | 3.5832 | 3.7112 | 7.2054 | 7.3416 | 7.4344 |
| (0, 0.5, 0) | 3.5606 | 3.5769 | 3.7111 | 7.2125 | 7.3693 | 7.4034 |
| (0.5, 0.5, 0.5) | 3.4454 | 3.5129 | 3.6966 | 7.1973 | 7.4026 | 7.4334 |
| (0.333, −0.167, −0.167) | 3.4648 | 3.5572 | 3.7110 | 7.2241 | 7.3340 | 7.3869 |
| (0.5, 0.333, −0.333) | 3.4432 | 3.5654 | 3.6891 | 7.1976 | 7.3645 | 7.4602 |
| (0, 0.333, −0.333) | 3.4971 | 3.5882 | 3.7107 | 7.2192 | 7.3509 | 7.4172 |
| (0.5, 0.167, −0.167) | 3.4365 | 3.5778 | 3.7103 | 7.2068 | 7.3296 | 7.4593 |
| (0.5, 0.333, 0.5) | 3.4742 | 3.5454 | 3.6893 | 7.1988 | 7.3705 | 7.4513 |
| (0.5, 0.333, −0.167) | 3.4266 | 3.5771 | 3.6916 | 7.1990 | 7.3531 | 7.4599 |
| (0.5, 0.5, 0.333) | 3.4707 | 3.5144 | 3.6918 | 7.1991 | 7.3959 | 7.4357 |
| (0, 0.167, 0.5) | 3.4264 | 3.5232 | 3.7089 | 7.2621 | 7.3800 | 7.4321 |
| (0, 0.333, −0.167) | 3.5293 | 3.5858 | 3.7089 | 7.2176 | 7.3597 | 7.4123 |
| (0, 0.167, −0.167) | 3.5109 | 3.5632 | 3.7087 | 7.2424 | 7.3670 | 7.4220 |
| (0.167, −0.167, 0.333) | 3.4911 | 3.5890 | 3.7087 | 7.2360 | 7.3525 | 7.4218 |
| (0.167, 0.167, 0.167) | 3.4801 | 3.5627 | 3.7084 | 7.2390 | 7.3778 | 7.4318 |
| (0.167, 0.167, 0.333) | 3.4758 | 3.5339 | 3.7072 | 7.2537 | 7.3867 | 7.4417 |
| (0.5, 0.333, 0) | 3.4245 | 3.5689 | 3.6940 | 7.2013 | 7.3521 | 7.4401 |
| (0.333, 0.333, 0.333) | 3.4649 | 3.5345 | 3.7068 | 7.2185 | 7.3844 | 7.4477 |
| (0.167, −0.167, −0.333) | 3.4590 | 3.5182 | 3.7067 | 7.2494 | 7.3529 | 7.4101 |
| (0, 0, 0.5) | 3.4259 | 3.4968 | 3.7066 | 7.2693 | 7.3986 | 7.4455 |
| (0.5, 0.333, 0.333) | 3.4877 | 3.5358 | 3.6879 | 7.2018 | 7.3668 | 7.4335 |
| (0.5, 0.5, 0.167) | 3.4616 | 3.5385 | 3.6851 | 7.2020 | 7.3857 | 7.4393 |
| (0.167, 0.167, 0) | 3.4613 | 3.5528 | 3.7059 | 7.2332 | 7.3729 | 7.4281 |
| (0.5, 0.333, 0.167) | 3.4671 | 3.5492 | 3.6898 | 7.2029 | 7.3604 | 7.4252 |
| (0.5, 0.5, 0) | 3.4524 | 3.5478 | 3.6840 | 7.2031 | 7.3820 | 7.4402 |
| (0, 0.167, −0.333) | 3.4711 | 3.5457 | 3.7051 | 7.2528 | 7.3902 | 7.4162 |
| (0, 0, 0.333) | 3.4654 | 3.5083 | 3.7050 | 7.2656 | 7.3815 | 7.4431 |
| (0.333, 0.333, 0.167) | 3.4753 | 3.5372 | 3.7043 | 7.2125 | 7.3799 | 7.4495 |
| (0.167, 0, 0) | 3.4644 | 3.5740 | 3.7042 | 7.2476 | 7.3501 | 7.4210 |
| (0.167, 0.167, 0.5) | 3.4449 | 3.4895 | 3.7036 | 7.2619 | 7.3953 | 7.4372 |
| (0.167, −0.167, 0.5) | 3.4646 | 3.5400 | 3.7035 | 7.2415 | 7.3676 | 7.4155 |
| (0.167, 0, 0.167) | 3.4931 | 3.5828 | 3.7034 | 7.2495 | 7.3715 | 7.4247 |
| (0.167, 0.333, 0) | 3.5101 | 3.5613 | 3.7032 | 7.2093 | 7.3687 | 7.4437 |
| (0.333, 0.167, 0) | 3.4403 | 3.5633 | 3.7029 | 7.2313 | 7.3660 | 7.4232 |
| (0, 0, 0.167) | 3.5005 | 3.5315 | 3.7025 | 7.2542 | 7.3548 | 7.4426 |
| (0, 0, 0) | 3.4998 | 3.5435 | 3.7023 | 7.2463 | 7.3453 | 7.4429 |
| (0.333, 0, −0.167) | 3.4399 | 3.5572 | 3.7021 | 7.2448 | 7.3493 | 7.3850 |
| (0.5, 0.167, 0.167) | 3.4681 | 3.5719 | 3.7021 | 7.2188 | 7.3415 | 7.4061 |
| (0.167, 0.167, −0.167) | 3.4649 | 3.5106 | 3.7013 | 7.2435 | 7.3749 | 7.4288 |
| (0.5, 0.167, −0.333) | 3.4495 | 3.5721 | 3.6957 | 7.2072 | 7.3486 | 7.4506 |
| (0.167, 0.167, −0.333) | 3.4510 | 3.4727 | 3.6999 | 7.2577 | 7.3885 | 7.4278 |
| (0.333, 0.333, 0.5) | 3.4336 | 3.5215 | 3.6998 | 7.2257 | 7.3906 | 7.4420 |
| (0.5, 0, 0.333) | 3.4671 | 3.5628 | 3.6994 | 7.2281 | 7.3536 | 7.4202 |
| (0.167, 0, 0.333) | 3.4913 | 3.5466 | 3.6993 | 7.2555 | 7.4007 | 7.4263 |
| (0.167, 0, −0.167) | 3.4387 | 3.5295 | 3.6990 | 7.2565 | 7.3478 | 7.4192 |
| (0.333, 0.167, 0.167) | 3.4899 | 3.5653 | 3.6984 | 7.2335 | 7.3714 | 7.4411 |
| (0.333, 0, 0.333) | 3.4852 | 3.5751 | 3.6983 | 7.2374 | 7.3736 | 7.4271 |
| (0.167, 0, 0.5) | 3.4565 | 3.4946 | 3.6980 | 7.2601 | 7.3980 | 7.4276 |
| (0.333, 0.333, 0) | 3.4447 | 3.5336 | 3.6978 | 7.2139 | 7.3768 | 7.4512 |
| (0.333, −0.167, 0.5) | 3.4756 | 3.5551 | 3.6975 | 7.2127 | 7.3625 | 7.4144 |
| (0.167, 0, −0.333) | 3.4299 | 3.4846 | 3.6969 | 7.2626 | 7.3707 | 7.4205 |
| (0.167, 0.333, −0.333) | 3.4923 | 3.5191 | 3.6967 | 7.2252 | 7.3555 | 7.4463 |
| (0.333, −0.167, −0.333) | 3.4679 | 3.5372 | 3.6962 | 7.2228 | 7.3565 | 7.3926 |
| (0.333, 0.167, −0.167) | 3.4189 | 3.5552 | 3.6956 | 7.2377 | 7.3713 | 7.4091 |
| (0.5, 0.167, 0.5) | 3.4767 | 3.5682 | 3.6848 | 7.2131 | 7.3632 | 7.4327 |
| (0.167, 0.333, −0.167) | 3.5054 | 3.5295 | 3.6935 | 7.2151 | 7.3722 | 7.4350 |
| (0.5, 0, 0.5) | 3.4603 | 3.5617 | 3.6917 | 7.2276 | 7.3679 | 7.4213 |
| (0.333, 0.333, −0.167) | 3.4407 | 3.5279 | 3.6899 | 7.2217 | 7.3781 | 7.4486 |
| (0.333, 0.333, −0.333) | 3.4314 | 3.5197 | 3.6897 | 7.2277 | 7.3866 | 7.4424 |
| (0.333, 0.167, 0.333) | 3.5018 | 3.5472 | 3.6896 | 7.2410 | 7.3779 | 7.4509 |
| (0.5, 0.167, 0.333) | 3.4839 | 3.5662 | 3.6868 | 7.2191 | 7.3608 | 7.4083 |
| (0.333, 0, −0.333) | 3.4250 | 3.5422 | 3.6883 | 7.2460 | 7.3670 | 7.3940 |
| (0.333, 0.167, −0.333) | 3.4062 | 3.5485 | 3.6872 | 7.2453 | 7.3804 | 7.4136 |
| (0.333, 0, 0.5) | 3.4611 | 3.5487 | 3.6866 | 7.2413 | 7.3794 | 7.4165 |
| (0.333, 0.167, 0.5) | 3.4505 | 3.5403 | 3.6865 | 7.2462 | 7.3804 | 7.4385 |

BoltzTraP2 returned 3.7364 eV for the valence band's top and 7.1719 eV for the conduction band's bottom. Their difference is a gap of 3.436 eV, against 3.449 eV in the run that relaxed the cell, which had rVV10 and other settings. A semilocal gap is too narrow, and a hybrid functional widens it by mixing in exact exchange. In separate runs in our DFT code, the dielectric-dependent hybrid of r²SCAN made this state's gap 2.042 eV wider than r²SCAN did, so for transport the two sides were moved that much further apart. That matters only for carriers that heat excites across it, and leaves the masses as they are.

A series can swing between its points, so 40 further k-points beside the edges were calculated and kept out of the fit:

| k | V1 calculated | V1 fitted | C1 calculated | C1 fitted |
| --- | --- | --- | --- | --- |
| (0.005, 0.322, 0.159) | 3.7318 | 3.7318 | 7.2319 | 7.2319 |
| (−0.026, 0.325, 0.185) | 3.7340 | 3.7341 | 7.2333 | 7.2333 |
| (−0.016, 0.365, 0.12) | 3.7291 | 3.7289 | 7.2239 | 7.2239 |
| (−0.068, 0.392, 0.205) | 3.7311 | 3.7307 | 7.2187 | 7.2185 |
| (0.005, 0.322, 0.326) | 3.7327 | 3.7327 | 7.2380 | 7.2376 |
| (−0.026, 0.325, 0.352) | 3.7321 | 3.7322 | 7.2340 | 7.2344 |
| (−0.016, 0.365, 0.286) | 3.7355 | 3.7354 | 7.2272 | 7.2273 |
| (−0.068, 0.392, 0.371) | 3.7331 | 3.7329 | 7.2128 | 7.2130 |
| (0.005, 0.488, 0.326) | 3.7310 | 3.7310 | 7.2065 | 7.2066 |
| (−0.026, 0.491, 0.352) | 3.7311 | 3.7311 | 7.2045 | 7.2044 |
| (−0.016, −0.468, 0.286) | 3.7220 | 3.7218 | 7.2063 | 7.2062 |
| (−0.068, −0.441, 0.371) | 3.7200 | 3.7197 | 7.2043 | 7.2039 |
| (0.005, 0.488, 0.493) | 3.7364 | 3.7363 | 7.2007 | 7.2006 |
| (−0.026, 0.491, −0.481) | 3.7358 | 3.7357 | 7.2001 | 7.2001 |
| (−0.016, −0.468, 0.453) | 3.7337 | 3.7335 | 7.2016 | 7.2016 |
| (−0.068, −0.441, −0.462) | 3.7318 | 3.7312 | 7.2057 | 7.2059 |
| (0.171, −0.345, −0.007) | 3.7256 | 3.7255 | 7.2067 | 7.2067 |
| (0.14, −0.342, 0.019) | 3.7263 | 3.7262 | 7.2115 | 7.2116 |
| (0.15, −0.302, −0.047) | 3.7314 | 3.7315 | 7.2191 | 7.2194 |
| (0.099, −0.274, 0.038) | 3.7280 | 3.7275 | 7.2256 | 7.2263 |
| (0.338, 0.488, 0.326) | 3.7026 | 3.7025 | 7.1852 | 7.1853 |
| (0.307, 0.491, 0.352) | 3.7048 | 3.7050 | 7.1830 | 7.1832 |
| (0.317, −0.468, 0.286) | 3.6999 | 3.7003 | 7.1777 | 7.1777 |
| (0.265, −0.441, 0.371) | 3.7047 | 3.7054 | 7.1753 | 7.1755 |
| (0.338, 0.488, 0.493) | 3.7001 | 3.7001 | 7.1871 | 7.1872 |
| (0.307, 0.491, −0.481) | 3.7002 | 3.7001 | 7.1854 | 7.1857 |
| (0.317, −0.468, 0.453) | 3.7011 | 3.7012 | 7.1778 | 7.1776 |
| (0.265, −0.441, −0.462) | 3.7023 | 3.7024 | 7.1785 | 7.1784 |
| (0.338, −0.345, 0.159) | 3.7069 | 3.7069 | 7.1775 | 7.1776 |
| (0.307, −0.342, 0.185) | 3.7101 | 3.7099 | 7.1781 | 7.1782 |
| (0.317, −0.302, 0.12) | 3.7175 | 3.7173 | 7.1844 | 7.1844 |
| (0.265, −0.274, 0.205) | 3.7201 | 3.7198 | 7.1929 | 7.1928 |
| (0.338, −0.345, 0.326) | 3.7007 | 3.7008 | 7.1733 | 7.1733 |
| (0.307, −0.342, 0.352) | 3.7024 | 3.7026 | 7.1747 | 7.1748 |
| (0.317, −0.302, 0.286) | 3.7086 | 3.7084 | 7.1789 | 7.1790 |
| (0.265, −0.274, 0.371) | 3.7079 | 3.7078 | 7.1915 | 7.1913 |
| (0.338, −0.345, 0.493) | 3.6945 | 3.6945 | 7.1771 | 7.1770 |
| (0.307, −0.342, −0.481) | 3.6970 | 3.6971 | 7.1800 | 7.1799 |
| (0.317, −0.302, 0.453) | 3.6985 | 3.6984 | 7.1819 | 7.1819 |
| (0.265, −0.274, −0.462) | 3.7020 | 3.7020 | 7.1991 | 7.1990 |

Over all the bands, weighted by how near each level is to its edge, the root mean square miss is 1.2 meV. The series overshoots the calculated edges by 2 meV at most.

### Valleys and band edges

A valley is a minimum of a band's distance from the gap. Minima with a barrier of under 15 meV between them count as one valley, which is placed at a point of symmetry if it holds one, and its depth is that of its lowest point. These lie within 0.3 eV of their edge. Copies are those that symmetry makes, less any that are joined in that way, and more copies or bands hold more carriers at the same energy.

| Carriers | k | Depth (eV) | Copies | Bands |
| --- | --- | --- | --- | --- |
| holes | (0, 0.5, 0.5) | 0.000 | 1 | 1 |
| holes | (0, 0.5, 0.5) | 0.127 | 1 | 1 |
| holes | (0, 0.5, 0) | 0.175 | 1 | 1 |
| holes | (0.5, 0, 0.5) | 0.287 | 1 | 1 |
| holes | (0, 0.5, 0) | 0.290 | 1 | 1 |
| electrons | (0.333, −0.383, 0.354) | 0.000 | 2 | 1 |
| electrons | (0.5, 0, 0) | 0.134 | 1 | 1 |
| electrons | (−0.317, 0.05, 0.208) | 0.210 | 2 | 1 |
| electrons | (0.5, 0, 0) | 0.285 | 1 | 1 |

The highest valence band is 0.06 eV wide among the calculated points, and the lowest conduction band 0.10 eV.

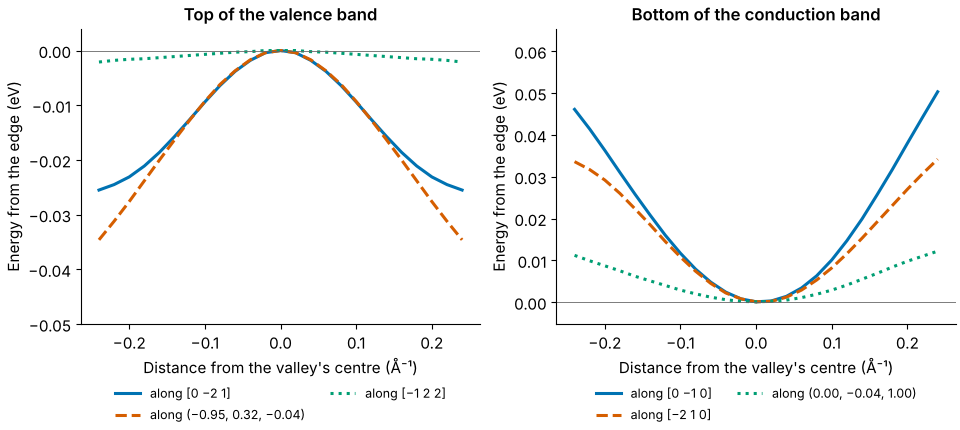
The interpolated bands of Al2ZnW3O13 (F2) near each edge, in r²SCAN, along the three principal axes of that side's conductivity. Thick lines are the band at the edge, and thin ones any of the next three that come into view. The two panels have their own scales.

The band at the holes' edge, in eV from that edge, through k = (0, 0.5, 0.5):

| Distance (Å⁻¹) | Along [0 −2 1] | Along (−0.95, 0.32, −0.04) | Along [−1 2 2] |
| --- | --- | --- | --- |
| −0.24 | −0.0255 | −0.0346 | −0.0021 |
| −0.22 | −0.0245 | −0.0312 | −0.0018 |
| −0.20 | −0.0231 | −0.0276 | −0.0016 |
| −0.18 | −0.0211 | −0.0238 | −0.0015 |
| −0.16 | −0.0186 | −0.0200 | −0.0013 |
| −0.14 | −0.0157 | −0.0163 | −0.0011 |
| −0.12 | −0.0126 | −0.0127 | −0.0009 |
| −0.10 | −0.0094 | −0.0093 | −0.0007 |
| −0.08 | −0.0064 | −0.0062 | −0.0005 |
| −0.06 | −0.0038 | −0.0037 | −0.0003 |
| −0.04 | −0.0018 | −0.0017 | −0.0002 |
| −0.02 | −0.0004 | −0.0004 | 0.0000 |
| 0.00 | 0.0000 | 0.0000 | 0.0000 |
| 0.02 | −0.0004 | −0.0004 | 0.0000 |
| 0.04 | −0.0018 | −0.0017 | −0.0002 |
| 0.06 | −0.0038 | −0.0037 | −0.0003 |
| 0.08 | −0.0064 | −0.0062 | −0.0005 |
| 0.10 | −0.0094 | −0.0093 | −0.0007 |
| 0.12 | −0.0126 | −0.0127 | −0.0009 |
| 0.14 | −0.0157 | −0.0163 | −0.0011 |
| 0.16 | −0.0186 | −0.0200 | −0.0013 |
| 0.18 | −0.0211 | −0.0238 | −0.0015 |
| 0.20 | −0.0231 | −0.0276 | −0.0016 |
| 0.22 | −0.0245 | −0.0312 | −0.0018 |
| 0.24 | −0.0255 | −0.0346 | −0.0021 |

Its rise is its mean move away from the gap at ±0.04 Å⁻¹, and a parabola has m/mₑ = 3.81 eV Å² × k² over that rise. These masses are the fitted series' at this one point, and the next section's average over all the warm carriers.

| Along | Rise (meV) | Mass (mₑ) |
| --- | --- | --- |
| [0 −2 1] | 1.80 | 3.4 |
| (−0.95, 0.32, −0.04) | 1.70 | 3.6 |
| [−1 2 2] | 0.20 | flat |

The band at the electrons' edge, in eV from that edge, through k = (0.333, −0.383, 0.354):

| Distance (Å⁻¹) | Along [0 −1 0] | Along [−2 1 0] | Along (0.00, −0.04, 1.00) |
| --- | --- | --- | --- |
| −0.24 | 0.0461 | 0.0336 | 0.0112 |
| −0.22 | 0.0414 | 0.0317 | 0.0099 |
| −0.20 | 0.0363 | 0.0292 | 0.0087 |
| −0.18 | 0.0310 | 0.0260 | 0.0075 |
| −0.16 | 0.0258 | 0.0223 | 0.0062 |
| −0.14 | 0.0208 | 0.0185 | 0.0051 |
| −0.12 | 0.0160 | 0.0145 | 0.0040 |
| −0.10 | 0.0117 | 0.0108 | 0.0029 |
| −0.08 | 0.0079 | 0.0074 | 0.0020 |
| −0.06 | 0.0048 | 0.0045 | 0.0012 |
| −0.04 | 0.0024 | 0.0022 | 0.0006 |
| −0.02 | 0.0008 | 0.0008 | 0.0002 |
| 0.00 | 0.0001 | 0.0001 | 0.0001 |
| 0.02 | 0.0003 | 0.0002 | 0.0002 |
| 0.04 | 0.0014 | 0.0012 | 0.0005 |
| 0.06 | 0.0034 | 0.0029 | 0.0011 |
| 0.08 | 0.0063 | 0.0053 | 0.0019 |
| 0.10 | 0.0101 | 0.0082 | 0.0029 |
| 0.12 | 0.0147 | 0.0116 | 0.0041 |
| 0.14 | 0.0199 | 0.0153 | 0.0055 |
| 0.16 | 0.0257 | 0.0192 | 0.0069 |
| 0.18 | 0.0317 | 0.0231 | 0.0084 |
| 0.20 | 0.0380 | 0.0270 | 0.0098 |
| 0.22 | 0.0442 | 0.0307 | 0.0110 |
| 0.24 | 0.0503 | 0.0342 | 0.0122 |

Its rises and masses are found in the same way. A rise that is smaller than the fit's miss gives only a rough mass.

| Along | Rise (meV) | Mass (mₑ) |
| --- | --- | --- |
| [0 −1 0] | 1.80 | 3.4 |
| [−2 1 0] | 1.60 | 3.8 |
| (0.00, −0.04, 1.00) | 0.45 | 14 |

### Effective masses

The mass that counts for conduction averages over every valley and band that the carriers occupy. With one time τ between collisions, σ = ne²τ/m, so the calculated σ/τ and n give the tensor 1/m without any knowledge of τ.

For holes at 300 K, BoltzTraP2 returned these densities and conductivities, with σ/τ in 10¹⁶ S/(m s):

| Fermi level into the band (eV) | Holes per cm³ | xx | xy | xz | yy | yz | zz |
| --- | --- | --- | --- | --- | --- | --- | --- |
| −0.300 | 1.40×10¹⁶ | 0.0012 | 0.0000 | −0.0001 | 0.0012 | −0.0002 | 0.0011 |
| −0.280 | 3.03×10¹⁶ | 0.0026 | 0.0000 | −0.0001 | 0.0026 | −0.0004 | 0.0024 |
| −0.260 | 6.56×10¹⁶ | 0.0056 | 0.0001 | −0.0003 | 0.0057 | −0.0010 | 0.0051 |
| −0.240 | 1.42×10¹⁷ | 0.0120 | 0.0002 | −0.0007 | 0.0122 | −0.0021 | 0.0111 |
| −0.220 | 3.08×10¹⁷ | 0.0261 | 0.0004 | −0.0014 | 0.0265 | −0.0045 | 0.0240 |
| −0.200 | 6.68×10¹⁷ | 0.0566 | 0.0009 | −0.0031 | 0.0575 | −0.0098 | 0.0519 |
| −0.180 | 1.45×10¹⁸ | 0.1226 | 0.0020 | −0.0068 | 0.1246 | −0.0212 | 0.1125 |
| −0.160 | 3.14×10¹⁸ | 0.2656 | 0.0044 | −0.0147 | 0.2699 | −0.0458 | 0.2437 |
| −0.140 | 6.79×10¹⁸ | 0.5745 | 0.0095 | −0.0316 | 0.5840 | −0.0991 | 0.5273 |
| −0.120 | 1.47×10¹⁹ | 1.2400 | 0.0204 | −0.0678 | 1.2604 | −0.2134 | 1.1382 |
| −0.100 | 3.17×10¹⁹ | 2.6631 | 0.0430 | −0.1432 | 2.7067 | −0.4562 | 2.4449 |
| −0.080 | 6.80×10¹⁹ | 5.6593 | 0.0878 | −0.2933 | 5.7512 | −0.9599 | 5.1979 |

Between those rows, the 1.0×10¹⁷ holes per cm³ of a net doping of 10¹⁷ have this σ/τ, in the same unit:

```
    0.008475     0.000141    -0.000470
    0.000141     0.008615    -0.001464
   -0.000470    -0.001464     0.007778
```

Dividing by ne²/mₑ = 0.2818, also in that unit, gives 1/m in 1/mₑ:

```
    0.03008     0.00050    -0.00167
    0.00050     0.03057    -0.00520
   -0.00167    -0.00520     0.02760
```

Its principal masses are 29 along [0 2 −1], over 30 along (0.95, −0.32, 0.04) and over 30 along [−1 2 2]. The conductivity mass of grains side by side is their harmonic mean, 34.0 mₑ, which says only that the band is flat and its carriers are localised. The Fermi level lies 0.249 eV from the edge, inside the gap, where one parabolic band of free electrons would hold 1.64×10¹⁵ per cm³. The density-of-states mass is therefore (1.00×10¹⁷/1.64×10¹⁵)^(2/3) = 15.5 mₑ.

With four different tenths of the k-points left out of the fit, though never the two at the edges, the conductivity mass is 34.43, 34.02, 34.35 and 34.20. Its largest change, 0.43 mₑ, is taken as the error from the sampling.

For electrons at 300 K, BoltzTraP2 returned these densities and conductivities, with σ/τ in 10¹⁶ S/(m s):

| Fermi level into the band (eV) | Electrons per cm³ | xx | xy | xz | yy | yz | zz |
| --- | --- | --- | --- | --- | --- | --- | --- |
| −0.290 | 1.34×10¹⁶ | 0.0030 | 0.0009 | 0.0000 | 0.0036 | 0.0001 | 0.0004 |
| −0.270 | 2.91×10¹⁶ | 0.0065 | 0.0021 | 0.0001 | 0.0077 | 0.0003 | 0.0009 |
| −0.250 | 6.30×10¹⁶ | 0.0141 | 0.0045 | 0.0002 | 0.0168 | 0.0006 | 0.0020 |
| −0.230 | 1.37×10¹⁷ | 0.0306 | 0.0097 | 0.0004 | 0.0363 | 0.0013 | 0.0043 |
| −0.210 | 2.96×10¹⁷ | 0.0662 | 0.0210 | 0.0008 | 0.0787 | 0.0028 | 0.0092 |
| −0.190 | 6.42×10¹⁷ | 0.1436 | 0.0454 | 0.0018 | 0.1706 | 0.0061 | 0.0200 |
| −0.170 | 1.39×10¹⁸ | 0.3110 | 0.0985 | 0.0038 | 0.3695 | 0.0131 | 0.0434 |
| −0.150 | 3.01×10¹⁸ | 0.6735 | 0.2132 | 0.0083 | 0.8002 | 0.0284 | 0.0939 |
| −0.130 | 6.52×10¹⁸ | 1.4564 | 0.4614 | 0.0180 | 1.7309 | 0.0614 | 0.2032 |
| −0.110 | 1.41×10¹⁹ | 3.1405 | 0.9963 | 0.0385 | 3.7346 | 0.1326 | 0.4384 |
| −0.090 | 3.04×10¹⁹ | 6.7322 | 2.1415 | 0.0817 | 8.0152 | 0.2846 | 0.9408 |
| −0.070 | 6.50×10¹⁹ | 14.2509 | 4.5593 | 0.1690 | 17.0093 | 0.6043 | 1.9965 |

Between those rows, the 1.0×10¹⁷ electrons per cm³ of a net doping of 10¹⁷ have this σ/τ, in the same unit:

```
    0.022382     0.007083     0.000277
    0.007083     0.026589     0.000944
    0.000277     0.000944     0.003122
```

Dividing by ne²/mₑ = 0.2818, also in that unit, gives 1/m in 1/mₑ:

```
    0.07943     0.02514     0.00098
    0.02514     0.09435     0.00335
    0.00098     0.00335     0.01108
```

Its principal masses are 8.8 along [0 1 0], 16 along [2 −1 0] and over 30 along (0.00, −0.04, 1.00). The conductivity mass of grains side by side is their harmonic mean, 16.2 mₑ. The Fermi level lies 0.238 eV from the edge, inside the gap, where one parabolic band of free electrons would hold 2.51×10¹⁵ per cm³. The density-of-states mass is therefore (1.00×10¹⁷/2.51×10¹⁵)^(2/3) = 11.7 mₑ.

With four different tenths of the k-points left out of the fit, though never the two at the edges, the conductivity mass is 16.24, 16.30, 16.26 and 16.26. Its largest change, 0.073 mₑ, is taken as the error from the sampling. BoltzTraP2's four fits and sums, for both carriers, took 28 s on 4 CPUs (AMD EPYC).

Hotter carriers reach further from the edge, where a band is no longer a parabola and other valleys begin:

| Carriers | T (K) | Lightest | Middle | Heaviest | Conductivity mass | Density-of-states mass |
| --- | --- | --- | --- | --- | --- | --- |
| holes | 300 | 28.6 | over 30 | over 30 | over 30 | 15.5 |
| holes | 600 | over 30 | over 30 | over 30 | over 30 | 11.5 |
| holes | 900 | over 30 | over 30 | over 30 | over 30 | 9.61 |
| electrons | 300 | 8.83 | 16.5 | over 30 | 16.2 | 11.7 |
| electrons | 600 | 17.2 | over 30 | over 30 | over 30 | 9.70 |
| electrons | 900 | 26.7 | over 30 | over 30 | over 30 | 8.53 |

### Polarons

A carrier in a polar crystal polarises the ions round it, and drags that cloud along. The coupling comes from the gap between the electronic permittivity ε∞ and the static one ε₀, which were calculated with the infrared response:

```
    4.220     0.071    -0.037
    0.071     4.109    -0.042
   -0.037    -0.042     4.122
```

```
   16.688     2.233    -0.904
    2.233    13.991     1.282
   -0.904     1.282    12.449
```

For long waves along x, y and z the longitudinal modes are the zeros of ε(ω), and each contributes a part of 1/ε∞ − 1/ε₀, here divided by three for the mean over the directions. The strongest are:

| Wave along | Energy (meV) | Frequency (THz) | Part of 1/ε∞ − 1/ε₀ |
| --- | --- | --- | --- |
| z | 122.7 | 29.68 | 0.0094 |
| y | 122.3 | 29.56 | 0.0081 |
| x | 123.8 | 29.93 | 0.0075 |
| x | 95.0 | 22.97 | 0.0055 |
| y | 111.0 | 26.83 | 0.0045 |
| z | 86.2 | 20.83 | 0.0044 |
| x | 106.1 | 25.66 | 0.0040 |
| y | 81.6 | 19.74 | 0.0039 |
| z | 117.7 | 28.47 | 0.0038 |
| z | 86.6 | 20.94 | 0.0037 |
| x | 89.3 | 21.60 | 0.0036 |
| y | 88.0 | 21.27 | 0.0035 |
| y | 102.6 | 24.81 | 0.0035 |
| x | 85.5 | 20.67 | 0.0035 |
| x | 87.8 | 21.23 | 0.0029 |
| x | 92.4 | 22.35 | 0.0028 |
| y | 57.1 | 13.82 | 0.0023 |
| x | 90.4 | 21.85 | 0.0022 |
| z | 88.9 | 21.49 | 0.0020 |
| z | 117.4 | 28.39 | 0.0018 |
| x | 100.2 | 24.23 | 0.0018 |
| z | 114.4 | 27.65 | 0.0017 |
| z | 113.7 | 27.49 | 0.0017 |
| y | 85.3 | 20.62 | 0.0017 |
| y | 103.9 | 25.12 | 0.0016 |
| y | 74.0 | 17.90 | 0.0015 |
| y | 88.6 | 21.42 | 0.0014 |
| y | 67.4 | 16.29 | 0.0014 |
| z | 50.6 | 12.24 | 0.0013 |
| z | 58.4 | 14.11 | 0.0013 |

All of them add up to 0.1704. They are replaced by the one phonon that a slow carrier would absorb as often, which is 63.7 meV at 300 K.

The holes have a mass over 30, so they are localised already, and the models of a polaron and a hydrogen-like dopant don't apply to them.

For electrons, with their conductivity mass at 300 K, Fröhlich's coupling is α = (1/ε∞ − 1/ε₀) √(m Ry/ħω) = 0.1704 × √(16.2 × 13.606/0.0637) = 10.03. Feynman's model ties the carrier by a spring to a second particle that stands for the cloud, and chooses its two frequencies v and w, in units of ω, to make the energy least. At 0 K they are 12.56 and 1.21, which binds the polaron by 864 meV. At 300 K the free energy is least for 15.09 and 1.38. The length √(ħ/mω) is 2.7 Å, so the radius is 2.7 × √(3v/(2(v² − w²))) = 0.86 Å. That is under 5 Å, no more than a few bonds, so the continuum fails: its binding isn't to be believed, and its mass and mobility aren't given. Such a carrier is likely to trap itself on one site and move by hopping.

| Carriers | T (K) | Phonon (meV) | α | v | w | Radius (Å) |
| --- | --- | --- | --- | --- | --- | --- |
| electrons | 300 | 63.7 | 10.03 | 15.09 | 1.38 | 0.86 |
| electrons | 600 | 69.8 | 9.58 | 15.58 | 2.29 | 0.81 |
| electrons | 900 | 71.0 | 9.50 | 17.33 | 3.73 | 0.77 |

The model takes one round, parabolic band, with its mass at 300 K in every row, and one phonon, and leaves out the short-range pull of the lattice, which can trap a carrier even where the radius is large.

### The undoped crystal, and its dopants

A band holds carriers as N = 2(m kT/2πħ²)^(3/2) levels at its edge would, with m the density-of-states mass above. Heat then excites nᵢ = √(N_c N_v) exp(−E_g/2kT) of each kind. The gap is 3.436 + 2.042 = 5.478 eV, with the correction from the dielectric-dependent hybrid of r²SCAN, and is kept at its value for atoms at rest. Hybrids differ in how much exact exchange they mix in, and so in the gap. In the calculation of this polymorph's optics, HSE06 widens it by 4.530 − 3.449 = 1.081 eV. That would multiply nᵢ at 300 K by exp((2.042 − 1.081) eV/2kT), which is about 1.2×10⁸, and shows how uncertain nᵢ is.

| T (K) | N_c (per cm³) | N_v (per cm³) | E_g/2kT | nᵢ (per cm³) | Fermi level above the valence top (eV) |
| --- | --- | --- | --- | --- | --- |
| 300 | 9.98×10²⁰ | 1.53×10²¹ | 105.94 | 1.21×10⁻²⁵ | 2.744 |
| 600 | 2.14×10²¹ | 2.78×10²¹ | 52.97 | 0.0242 | 2.746 |
| 900 | 3.25×10²¹ | 3.89×10²¹ | 35.31 | 1.64×10⁶ | 2.746 |

A singly charged donor that kept the band's shape would hold one of its electrons as a hydrogen atom does. With the mean static permittivity of 14.38, it is bound by 13.606 eV × 16.2/14.38² = 1070 meV, at a radius of 0.529 Å × 14.38/16.2 = 0.47 Å. That is under 5 Å, too small for this picture, so the real level depends on the dopant and is likely to be deep.

### Limits

A mass's error bar is its largest change when a tenth of the k-points is left out of the fit. That covers the sampling alone, and not the functional or the model. Spin–orbit coupling is left out of F2-1, though heavy elements make up much of a band edge in the run that relaxed the cell, so that side's mass is uncertain. No Boltzmann mobility is given for holes. The holes' conductivity mass is over 3 electron masses, so they would go only about an atomic spacing between collisions, and band transport doesn't describe them. No Boltzmann mobility is given for electrons. The electrons' conductivity mass is over 3 electron masses, so they would go only about an atomic spacing between collisions, and band transport doesn't describe them. Whether the crystal can be doped is a question for its defects.
